# The orderings of ErCrInO5 on framework F1

The nominal charges in ErCrInO5 are Er +3, Cr +6, In +1 and O -2. This lists ways in which its elements can be arranged on one framework, each relaxed, atoms and cell together. These energies come from a learned interatomic potential, not from DFT, and are for static structures at zero pressure.

Framework F1 was taken from state S1. In its cell of 64 atoms, In and Er share sites, which gives 12870 arrangements. With the shared sites taken as alike it has space group Pmc21, and 8 symmetry operations map the cell on itself. Symmetry leaves 1782 distinct ones, and all were relaxed.

The mean cell, in Å and degrees: a 9.974, b 9.973, c 10.021, α 70.0, β 69.9, γ 108.2
Its other atoms, in fractional coordinates:
Cr 0.263 0.997 0.992
Cr 0.508 0.246 0.994
Cr 0.748 0.012 0.489
Cr 0.996 0.261 0.492
Cr 0.762 0.500 0.991
Cr 0.011 0.745 0.992
Cr 0.246 0.510 0.492
Cr 0.499 0.762 0.489
O 0.375 0.232 0.892
O 0.122 0.765 0.114
O 0.846 0.743 0.157
O 0.893 0.512 0.096
O 0.761 0.148 0.592
O 0.983 0.120 0.396
O 0.999 0.416 0.332
O 0.986 0.095 0.664
O 0.667 0.241 0.844
O 0.644 0.488 0.867
O 0.417 0.988 0.844
O 0.600 0.496 0.161
O 0.743 0.852 0.663
O 0.748 0.168 0.333
O 0.015 0.379 0.605
O 0.237 0.390 0.373
O 0.004 0.247 0.000
O 0.744 0.503 0.504
O 0.257 0.497 0.997
O 0.494 0.253 0.504
O 0.874 0.733 0.892
O 0.622 0.266 0.113
O 0.345 0.246 0.157
O 0.388 0.010 0.102
O 0.260 0.647 0.592
O 0.484 0.621 0.396
O 0.500 0.918 0.334
O 0.489 0.595 0.661
O 0.168 0.743 0.840
O 0.147 0.987 0.866
O 0.914 0.490 0.842
O 0.097 0.999 0.153
O 0.242 0.350 0.663
O 0.251 0.668 0.332
O 0.517 0.876 0.607
O 0.739 0.891 0.371
O 0.506 0.744 0.000
O 0.244 0.002 0.502
O 0.753 0.993 0.003
O 0.995 0.753 0.503
The shared sites:
1 0.023 0.124 0.853
2 0.238 0.619 0.144
3 0.882 0.774 0.344
4 0.861 0.485 0.652
5 0.638 0.013 0.851
6 0.136 0.227 0.137
7 0.475 0.392 0.634
8 0.764 0.382 0.355
9 0.525 0.630 0.845
10 0.737 0.122 0.141
11 0.381 0.273 0.346
12 0.366 0.986 0.650
13 0.135 0.514 0.851
14 0.637 0.725 0.137
15 0.975 0.892 0.633
16 0.263 0.876 0.359

Each line gives the elements on the shared sites in that order, the space group before relaxing if it isn't P1, the number of arrangements that symmetry makes the same as this one, the relaxed volume in Å³/atom, and the energy in meV per atom above the lowest state of ErCrInO5 that the search found. These are the 100 lowest of the 1782, in no order.

In In In In Er Er Er Er Er In In In Er Er In Er, ×8, 11.93, +11.4
In In In Er Er In Er Er Er In In In Er In Er Er, Cm, ×4, 11.95, +18.7
Er Er Er In In In In In In Er Er Er In Er In Er, ×8, 11.96, +14.6
In In In In Er In In Er In In Er Er Er Er Er Er, ×8, 11.95, +18.2
In Er Er In In Er In In In Er Er Er In Er Er In, ×8, 11.96, +22.3
In In In Er Er Er Er Er In In In In Er Er In Er, ×8, 11.94, +8.3
In Er Er Er In In In In In Er Er Er In Er Er In, Cm, ×4, 11.96, +18.2
In Er Er In In Er In Er In Er Er Er In In Er In, ×8, 11.96, +22.3
In In Er In Er Er Er Er In In In Er Er Er In In, ×8, 12.02, +22.8
In Er In Er Er In In Er In Er In Er Er In In Er, Pmc21, ×1, 11.99, +22.3
Er Er Er Er In Er In In Er Er In In In In In Er, ×8, 12.01, +22.4
Er Er Er Er In Er Er In Er In In Er In In In In, ×8, 11.94, +17.1
Er In Er Er Er Er In In Er In Er Er In In In In, Cm, ×4, 11.96, +18.0
In In In Er Er Er Er Er In In In Er Er In In Er, Cm, ×4, 11.97, +15.3
In In In Er Er Er In Er Er In In In Er Er In Er, Cm, ×4, 11.96, +18.2
Er Er Er Er Er In In In Er Er In Er In In In In, ×8, 11.98, +20.7
In In Er In Er Er Er Er In In In In Er Er Er In, ×8, 11.99, +17.2
Er In Er Er In In Er In Er Er Er Er In In In In, ×8, 12.01, +20.6
Er In In In Er Er In Er Er In In In Er Er In Er, Pm, ×2, 11.95, +22.3
In In Er In Er In Er Er Er In In In Er In Er Er, Cm, ×4, 11.94, +21.2
Er Er In In In In In In Er Er Er Er In In Er Er, ×8, 12.02, +19.3
In In In Er Er In Er Er In Er In Er Er In In Er, ×8, 11.98, +20.1
Er Er Er In In In In Er In Er Er In In Er Er In, ×8, 11.96, +22.4
In In In In Er Er In Er Er Er In In Er Er In Er, Cm, ×4, 11.96, +19.8
Er Er Er Er In In Er In Er Er In Er In In In In, ×8, 11.99, +15.9
In In Er Er Er In Er Er In In In In Er Er In Er, ×8, 11.95, +18.0
Er In In Er Er Er In Er In In In In Er Er In Er, Cm, ×4, 11.96, +17.8
In In Er In Er Er Er Er In In In In Er Er In Er, ×8, 11.92, +11.3
In In Er Er Er In Er Er In In In In Er In Er Er, Cm, ×4, 11.96, +19.7
Er In Er Er In Er Er In Er In Er Er In In In In, Cm, ×4, 11.94, +18.6
In In In In Er In Er Er Er Er In Er Er In In Er, ×8, 11.95, +22.0
In In In Er Er Er In Er In Er In In Er Er In Er, Cm, ×4, 11.97, +15.7
In In Er In Er In Er Er Er In In In Er Er In Er, ×8, 11.93, +20.5
Er Er In Er In In In Er Er Er In Er In In In Er, Pm, ×2, 11.93, +21.0
In In Er Er Er Er In Er In In In In Er Er In Er, Cm, ×4, 11.96, +18.2
In Er Er In In Er In In In Er Er Er In Er In Er, ×8, 11.99, +19.5
Er In In Er Er In Er Er In In In In Er In Er Er, Cm, ×4, 11.95, +18.6
Er Er Er Er In In In Er Er In In Er In In In Er, Cm, ×4, 11.93, +21.0
In Er Er Er In In In In In Er Er Er In In Er Er, Cm, ×4, 11.96, +19.7
In In In In Er In Er Er Er Er In In Er Er In Er, ×8, 11.95, +18.0
In In In In Er Er Er Er In Er In In Er Er In Er, ×8, 11.94, +8.9
Er Er Er Er In In Er In Er Er In In In In Er In, Cm, ×4, 12.01, +20.0
Er Er Er Er In In In In Er Er Er Er In In In In, Pmc21, ×1, 11.90, 0.0
In In In In Er Er Er Er Er In In In Er Er Er In, ×8, 11.90, +21.6
In In In Er Er In Er Er In Er In In Er In Er Er, Cm, ×4, 11.97, +15.8
Er In In In Er In Er Er Er In In In Er Er In Er, Cm, ×4, 11.94, +21.1
In In Er In Er Er In Er Er In In In Er Er In Er, Cm, ×4, 11.94, +21.3
In In In Er Er In Er Er In Er In In Er Er In Er, ×8, 11.96, +14.6
Er In In In Er In Er Er Er In In In Er In Er Er, Pm, ×2, 11.94, +21.0
In Er Er In In Er In In In Er Er Er In In Er Er, ×8, 11.96, +22.6
Er In In Er Er In Er Er In In In In Er Er In Er, ×8, 11.94, +17.1
In In In In Er In Er Er Er Er In In Er In Er Er, Cm, ×4, 11.96, +18.0
In In In Er Er Er Er Er In In In In Er Er Er In, ×8, 11.93, +18.3
Er In Er Er In In Er In Er In Er Er In In Er In, Pm, ×2, 11.97, +17.4
Er Er Er Er In In In In In Er Er In In Er Er In, ×8, 11.95, +17.5
Er Er Er In In In Er Er Er Er In Er In In In In, ×8, 11.98, +20.7
Er Er Er In In In Er In Er Er In Er In In Er In, Cm, ×4, 12.01, +20.7
Er Er In Er In Er In In Er In Er Er In In Er In, ×8, 11.95, +17.7
Er Er Er In In Er In Er In Er Er In In In Er In, ×8, 11.95, +22.0
In Er In In Er In In Er In In Er In Er Er Er Er, ×8, 11.95, +17.5
In Er Er In Er In Er Er In Er In In Er In In Er, ×8, 11.97, +22.3
Er In Er Er In In Er Er Er In Er Er In In In In, Cm, ×4, 11.96, +19.7
Er In Er Er Er In In In Er In Er Er In In In Er, Cm, ×4, 11.96, +18.2
In In Er In Er Er Er Er Er In In In Er In In Er, ×8, 11.93, +20.5
In In In In Er Er Er Er Er Er In In Er In In Er, ×8, 11.95, +17.9
In Er In Er Er In Er Er Er In In In Er In In Er, ×8, 11.96, +22.5
Er Er Er In In In In In Er Er Er Er In In Er In, ×8, 11.98, +15.5
Er In In In Er Er Er Er Er In In In Er In In Er, Cm, ×4, 11.94, +21.0
Er Er Er Er In Er In In Er In In Er In In In Er, ×8, 11.93, +20.5
In In In Er Er Er Er Er In In In In In Er Er Er, ×8, 11.93, +18.4
In In In Er Er Er Er Er In Er In In Er In In Er, ×8, 11.96, +14.7
Er Er Er Er In In In Er Er Er In Er In In In In, ×8, 11.99, +14.9
Er In Er Er In Er In In Er In Er Er In Er In In, Pm, ×2, 12.00, +20.9
In Er In In Er In In Er In In Er Er Er In Er Er, ×8, 11.97, +22.8
Er Er Er In In Er In In In Er Er Er In Er In In, Cm, ×4, 11.97, +15.4
In Er Er In In In In In In Er Er Er In Er Er Er, ×8, 11.97, +22.8
In In In Er Er In Er Er Er Er In In Er In In Er, ×8, 11.97, +22.4
Er Er Er Er In In In In In Er Er Er In In Er In, ×8, 11.99, +21.3
Er In In Er Er Er Er Er In In In In Er In In Er, ×8, 11.94, +17.4
In In In Er Er In Er Er In Er Er In Er In In Er, ×8, 11.96, +22.3
In In In Er Er Er In Er In In In Er Er Er In Er, Pm, ×2, 11.98, +15.1
Er Er In Er In In Er Er Er Er In Er In In In In, Cm, ×4, 12.02, +20.1
In Er In Er Er In Er Er In Er In In Er In In Er, ×8, 11.99, +19.5
Er Er Er In In Er In In In Er Er Er In In In Er, ×8, 11.96, +14.7
Er Er Er Er Er In In In Er Er Er In In In In In, ×8, 11.99, +21.0
Er Er Er Er In Er In Er Er In In Er In In In In, ×8, 11.93, +20.5
In Er Er Er In Er In In In Er Er Er In In Er In, Cm, ×4, 11.96, +17.8
In In In In Er Er Er Er In In In In Er Er Er Er, Pmc21, ×1, 11.90, 0.0
Er In In Er Er In Er Er In Er In In Er In In Er, ×8, 11.96, +22.4
In In In Er Er Er Er Er Er In In In Er In In Er, ×8, 11.95, +17.7
Er In Er Er Er In Er Er Er In In Er In In In In, ×8, 11.96, +22.6
Er Er In Er In Er In Er Er Er In Er In In In In, Cm, ×4, 11.94, +21.2
Er Er Er In In Er In In In Er Er In In In Er Er, ×8, 11.96, +22.4
Er In Er Er In In Er In Er In Er Er In In In Er, Cm, ×4, 11.96, +19.8
In In In Er Er In Er Er In In In Er Er Er In Er, Cm, ×4, 11.97, +15.1
In In In Er Er In Er Er In In In Er Er In Er Er, Pm, ×2, 11.97, +17.4
In Er Er Er Er In Er Er In In In In Er In In Er, ×8, 11.96, +22.6
Er In Er Er Er In In Er Er In Er Er In In In In, Cm, ×4, 11.96, +17.8
Er Er Er Er In In In Er Er Er In In In In In Er, Cm, ×4, 12.02, +20.3
Er Er In Er In Er In In Er Er In Er In Er In In, Pm, ×2, 11.95, +22.3

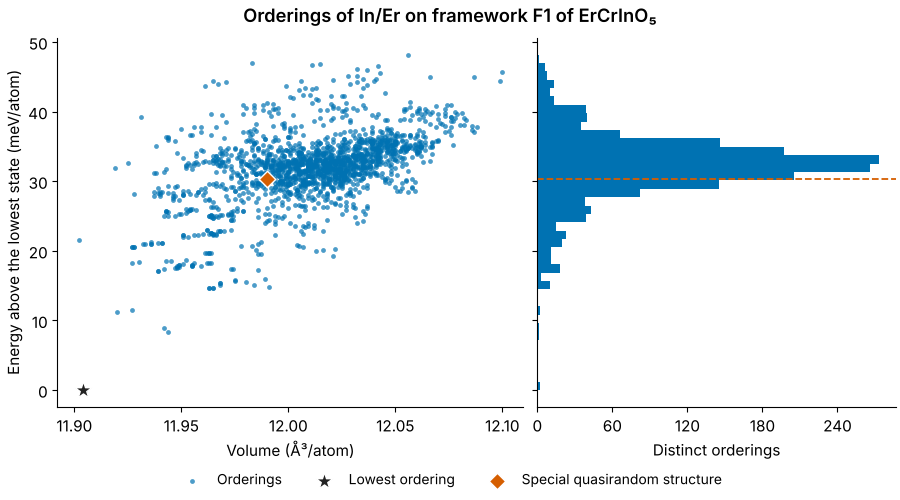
The 1,782 distinct orderings of In/Er in the 64-atom cell of framework F1 lie from 0.0 to +48.2 meV/atom once relaxed. The special quasirandom structure lies at +30.3. The mean over all arrangements is +32.2.
